# The melt: density, structure, diffusion, conductivity and viscosity: Sr4Cu8Si5Se3O24, polymorph S12

The nominal charges in Sr4Cu8Si5Se3O24 are Sr +2, Cu +1, Si +4, Se +4 and O -2.

Classical molecular dynamics of the melt in a learned interatomic potential, with diffusion from mean squared displacements and viscosity from the Green–Kubo relation. A melt has no memory of a polymorph, so this holds for the composition. The box holds 352 atoms for 82 ps, so the melt cannot part into two liquids or lose a gas as a real one might, and diffusion in so small a box is somewhat too slow. The nuclei are classical, and the potential has no explicit electrons.

A box of 352 atoms was melted at 2320 K and drawn out into a cube. Copies were run at 1.05, 1.2 and 1.35 times 1580 K, a working value that was set from the runs on polymorph S12 and is not a melting point. Each settled for 12 ps and was measured for 20 ps at zero pressure, and then ran for 50 ps at its mean volume with a weak thermostat. The time step was 2 fs.

A run is left out if it swelled to over 2.5 times the volume of the crystal at rest, as when something boils off, or if its volume drifted steadily by over 6% from the first three tenths of the measured stretch to the last three. So is any run hotter than one that swelled.

| T (K) | Volume over the crystal's | Drift (%) | Kept |
| --- | --- | --- | --- |
| 1660 | 1.18 ± 0.01 | -0.5 | yes |
| 1900 | 1.22 ± 0.01 | 0.4 | yes |
| 2130 | 1.24 ± 0.01 | 2.3 | yes |

## Density and heat capacity

The enthalpy is measured from the crystal at rest, whose volume is 13.77 Å³ per atom. Errors are from five blocks, and are doubled, since a melt's blocks are correlated. The density is 1.66054 × 36.822/V, where 36.822 is the mean atomic mass.

| T set (K) | T found (K) | Enthalpy (meV/atom) | V (Å³/atom) | Density (g/cm³) |
| --- | --- | --- | --- | --- |
| 1660 | 1657 | 530.8 ± 1.6 | 16.32 ± 0.11 | 3.747 ± 0.025 |
| 1900 | 1911 | 629.1 ± 7.6 | 16.87 ± 0.08 | 3.625 ± 0.017 |
| 2130 | 2132 | 696.1 ± 6.7 | 17.07 ± 0.18 | 3.582 ± 0.039 |

A melt that is still settling, or boiling, shows a drift. These are successive tenths of each measured stretch, as the enthalpy and V.

| Tenth | 1660 K | 1900 K | 2130 K |
| --- | --- | --- | --- |
| 1 | 522.1, 16.25 | 605.0, 16.63 | 713.4, 16.97 |
| 2 | 538.9, 16.25 | 633.8, 16.85 | 695.1, 16.98 |
| 3 | 524.6, 16.56 | 641.6, 16.90 | 699.5, 17.00 |
| 4 | 532.7, 16.51 | 618.0, 16.90 | 702.9, 17.02 |
| 5 | 528.5, 16.25 | 623.7, 16.88 | 701.4, 16.69 |
| 6 | 533.3, 16.30 | 641.9, 16.96 | 668.6, 16.98 |
| 7 | 536.9, 16.29 | 647.9, 16.95 | 679.9, 16.96 |
| 8 | 530.2, 16.21 | 634.0, 16.68 | 705.8, 17.35 |
| 9 | 524.0, 16.24 | 616.4, 16.78 | 700.8, 17.60 |
| 10 | 536.9, 16.33 | 629.1, 17.12 | 693.9, 17.15 |

A straight line's slope is Σ (T − T̄) y / Σ (T − T̄)², with the temperatures found, and its error is from the points' errors or their scatter, whichever is larger. With y = ln V the expansion is 10.83/112994 = 96 ± 26 × 10⁻⁶/K, and with y the enthalpy the heat capacity is 39437/112994 = 0.3490 meV/K per atom, or 4.05 ± 0.28 k.

## Structure

g(r) is the density of one element's atoms at a distance r from another's, over their mean density. It was gathered in steps of 0.05 Å, and is printed in steps of 0.1 Å from the first that isn't empty.

At 1660 K:

| r (Å) | O–O | O–Si | O–Cu | O–Se | O–Sr | Si–Si | Si–Cu | Si–Se | Si–Sr | Cu–Cu | Cu–Se | Cu–Sr | Se–Se | Se–Sr | Sr–Sr |
| --- | --- | --- | --- | --- | --- | --- | --- | --- | --- | --- | --- | --- | --- | --- | --- |
| 1.45 | 0 | 0.78 | 0 | 0.01 | 0 | 0 | 0 | 0 | 0 | 0 | 0 | 0 | 0 | 0 | 0 |
| 1.55 | 0 | 10.68 | 0.01 | 1.60 | 0 | 0 | 0 | 0 | 0 | 0 | 0 | 0 | 0 | 0 | 0 |
| 1.65 | 0 | 15.76 | 0.34 | 8.83 | 0 | 0 | 0 | 0 | 0 | 0 | 0 | 0 | 0 | 0 | 0 |
| 1.75 | 0 | 6.40 | 2.01 | 8.43 | 0 | 0 | 0 | 0 | 0 | 0 | 0 | 0 | 0 | 0 | 0 |
| 1.85 | 0 | 1.33 | 3.54 | 2.78 | 0 | 0 | 0 | 0 | 0 | 0 | 0 | 0 | 0 | 0 | 0 |
| 1.95 | 0 | 0.19 | 3.26 | 0.75 | 0 | 0 | 0 | 0 | 0 | 0 | 0 | 0 | 0 | 0 | 0 |
| 2.05 | 0 | 0.04 | 2.17 | 0.18 | 0.09 | 0 | 0 | 0 | 0 | 0.03 | 0.15 | 0 | 0 | 0 | 0 |
| 2.15 | 0.01 | 0.01 | 1.32 | 0.07 | 0.50 | 0 | 0 | 0 | 0 | 0.16 | 0.32 | 0 | 0 | 0 | 0 |
| 2.25 | 0.08 | 0 | 0.92 | 0.03 | 1.46 | 0.01 | 0.04 | 0 | 0 | 0.66 | 0.58 | 0 | 0 | 0 | 0 |
| 2.35 | 0.46 | 0 | 0.70 | 0.03 | 2.67 | 0.03 | 0.11 | 0 | 0 | 1.20 | 0.71 | 0 | 0 | 0 | 0 |
| 2.45 | 1.25 | 0 | 0.57 | 0.06 | 3.14 | 0.02 | 0.31 | 0 | 0 | 1.76 | 0.68 | 0.02 | 0 | 0 | 0 |
| 2.55 | 2.28 | 0.01 | 0.53 | 0.11 | 2.96 | 0.06 | 0.61 | 0 | 0 | 1.89 | 0.75 | 0.01 | 0 | 0 | 0 |
| 2.65 | 2.84 | 0.02 | 0.54 | 0.14 | 2.55 | 0.20 | 0.99 | 0.01 | 0.01 | 1.93 | 0.94 | 0.08 | 0 | 0.01 | 0 |
| 2.75 | 2.45 | 0.04 | 0.57 | 0.19 | 2.06 | 0.72 | 1.43 | 0.04 | 0.04 | 1.95 | 1.36 | 0.16 | 0.03 | 0.07 | 0 |
| 2.85 | 1.73 | 0.07 | 0.61 | 0.27 | 1.59 | 1.99 | 1.82 | 0.11 | 0.26 | 1.80 | 1.75 | 0.35 | 0.06 | 0.08 | 0 |
| 2.95 | 1.06 | 0.12 | 0.65 | 0.34 | 1.25 | 4.10 | 2.10 | 0.23 | 0.71 | 1.79 | 2.05 | 0.56 | 0.07 | 0.21 | 0 |
| 3.05 | 0.78 | 0.24 | 0.72 | 0.38 | 1.01 | 5.43 | 2.16 | 0.28 | 1.26 | 1.68 | 2.22 | 0.81 | 0.18 | 0.66 | 0.02 |
| 3.15 | 0.71 | 0.32 | 0.75 | 0.45 | 0.86 | 5.61 | 2.12 | 0.29 | 1.91 | 1.60 | 2.28 | 1.07 | 0.38 | 1.34 | 0.03 |
| 3.25 | 0.75 | 0.48 | 0.80 | 0.49 | 0.78 | 3.70 | 1.80 | 0.27 | 2.45 | 1.43 | 2.16 | 1.25 | 0.50 | 1.82 | 0.10 |
| 3.35 | 0.79 | 0.67 | 0.88 | 0.59 | 0.71 | 1.49 | 1.63 | 0.25 | 2.69 | 1.30 | 1.89 | 1.39 | 0.53 | 2.22 | 0.18 |
| 3.45 | 0.86 | 0.80 | 0.92 | 0.62 | 0.71 | 0.49 | 1.16 | 0.28 | 3.04 | 1.20 | 1.72 | 1.39 | 0.68 | 2.60 | 0.36 |
| 3.55 | 0.93 | 0.96 | 0.93 | 0.67 | 0.65 | 0.09 | 0.92 | 0.28 | 3.03 | 1.09 | 1.39 | 1.53 | 0.86 | 2.71 | 0.47 |
| 3.65 | 0.95 | 1.08 | 1.00 | 0.77 | 0.67 | 0.03 | 0.78 | 0.31 | 2.79 | 1.01 | 1.26 | 1.51 | 0.95 | 2.69 | 0.74 |
| 3.75 | 0.95 | 1.22 | 1.03 | 0.75 | 0.71 | 0.08 | 0.73 | 0.36 | 2.63 | 0.98 | 1.13 | 1.49 | 0.91 | 2.53 | 0.97 |
| 3.85 | 0.91 | 1.33 | 1.06 | 0.88 | 0.74 | 0.09 | 0.67 | 0.51 | 2.12 | 0.95 | 0.99 | 1.43 | 1.08 | 2.49 | 1.13 |
| 3.95 | 0.85 | 1.46 | 1.13 | 0.93 | 0.78 | 0.20 | 0.69 | 0.61 | 1.85 | 0.87 | 0.89 | 1.36 | 1.18 | 2.33 | 1.36 |
| 4.05 | 0.84 | 1.61 | 1.15 | 1.03 | 0.83 | 0.27 | 0.70 | 0.66 | 1.40 | 0.91 | 0.89 | 1.19 | 1.08 | 1.97 | 1.54 |
| 4.15 | 0.81 | 1.66 | 1.21 | 1.06 | 0.92 | 0.33 | 0.71 | 0.69 | 1.15 | 0.89 | 0.93 | 1.19 | 1.12 | 1.54 | 1.55 |
| 4.25 | 0.84 | 1.56 | 1.27 | 1.15 | 0.97 | 0.46 | 0.71 | 0.72 | 0.88 | 0.87 | 0.86 | 1.07 | 1.20 | 1.15 | 1.61 |
| 4.35 | 0.86 | 1.34 | 1.23 | 1.20 | 1.05 | 0.59 | 0.78 | 0.82 | 0.87 | 0.86 | 0.91 | 0.94 | 1.38 | 0.98 | 1.65 |
| 4.45 | 0.92 | 1.15 | 1.19 | 1.24 | 1.12 | 0.63 | 0.85 | 0.84 | 0.70 | 0.82 | 0.85 | 0.92 | 1.06 | 0.76 | 1.43 |
| 4.55 | 0.96 | 1.03 | 1.11 | 1.24 | 1.19 | 0.78 | 0.82 | 0.95 | 0.63 | 0.86 | 0.88 | 0.86 | 1.07 | 0.72 | 1.42 |
| 4.65 | 1.02 | 0.98 | 1.03 | 1.24 | 1.23 | 0.83 | 0.89 | 1.01 | 0.58 | 0.88 | 0.90 | 0.81 | 1.15 | 0.61 | 1.30 |
| 4.75 | 1.07 | 0.94 | 0.98 | 1.22 | 1.29 | 0.96 | 0.89 | 1.06 | 0.69 | 0.87 | 0.88 | 0.81 | 1.10 | 0.65 | 1.18 |
| 4.85 | 1.12 | 0.96 | 0.94 | 1.16 | 1.29 | 1.06 | 0.93 | 1.21 | 0.60 | 0.93 | 0.94 | 0.78 | 1.22 | 0.63 | 1.12 |
| 4.95 | 1.16 | 0.93 | 0.92 | 1.15 | 1.22 | 1.10 | 0.98 | 1.20 | 0.63 | 0.96 | 0.96 | 0.76 | 1.16 | 0.60 | 0.97 |
| 5.05 | 1.16 | 0.90 | 0.92 | 1.14 | 1.17 | 1.13 | 1.01 | 1.32 | 0.62 | 0.95 | 0.90 | 0.80 | 1.22 | 0.55 | 0.88 |
| 5.15 | 1.15 | 0.87 | 0.89 | 1.11 | 1.11 | 1.17 | 1.02 | 1.32 | 0.70 | 0.98 | 0.97 | 0.84 | 1.04 | 0.61 | 0.95 |
| 5.25 | 1.12 | 0.86 | 0.91 | 1.07 | 1.02 | 1.30 | 1.04 | 1.43 | 0.72 | 1.00 | 0.89 | 0.80 | 1.16 | 0.63 | 0.88 |
| 5.35 | 1.07 | 0.86 | 0.92 | 1.06 | 0.93 | 1.14 | 1.16 | 1.43 | 0.85 | 0.99 | 0.96 | 0.82 | 0.93 | 0.61 | 0.79 |
| 5.45 | 1.04 | 0.88 | 0.91 | 1.05 | 0.92 | 1.27 | 1.11 | 1.52 | 0.81 | 1.02 | 0.91 | 0.90 | 1.21 | 0.67 | 0.70 |
| 5.55 | 1.03 | 0.88 | 0.94 | 1.03 | 0.86 | 1.29 | 1.13 | 1.50 | 0.84 | 1.03 | 0.97 | 0.93 | 1.21 | 0.66 | 0.77 |
| 5.65 | 1.01 | 0.91 | 0.96 | 1.05 | 0.87 | 1.25 | 1.13 | 1.53 | 0.85 | 1.03 | 0.92 | 1.02 | 1.13 | 0.65 | 0.77 |
| 5.75 | 1.02 | 0.92 | 0.97 | 1.04 | 0.86 | 1.12 | 1.14 | 1.47 | 0.98 | 1.03 | 0.98 | 1.05 | 1.14 | 0.75 | 0.78 |
| 5.85 | 1.01 | 0.97 | 0.95 | 1.01 | 0.85 | 0.90 | 1.14 | 1.47 | 1.07 | 1.03 | 1.00 | 1.06 | 1.05 | 0.79 | 0.74 |
| 5.95 | 1.00 | 1.01 | 0.98 | 1.05 | 0.87 | 0.89 | 1.05 | 1.40 | 1.07 | 1.00 | 0.99 | 1.09 | 0.95 | 0.85 | 0.88 |

At 1900 K:

| r (Å) | O–O | O–Si | O–Cu | O–Se | O–Sr | Si–Si | Si–Cu | Si–Se | Si–Sr | Cu–Cu | Cu–Se | Cu–Sr | Se–Se | Se–Sr | Sr–Sr |
| --- | --- | --- | --- | --- | --- | --- | --- | --- | --- | --- | --- | --- | --- | --- | --- |
| 1.35 | 0 | 0.01 | 0 | 0 | 0 | 0 | 0 | 0 | 0 | 0 | 0 | 0 | 0 | 0 | 0 |
| 1.45 | 0 | 1.05 | 0 | 0.01 | 0 | 0 | 0 | 0 | 0 | 0 | 0 | 0 | 0 | 0 | 0 |
| 1.55 | 0 | 10.73 | 0.01 | 1.91 | 0 | 0 | 0 | 0 | 0 | 0 | 0 | 0 | 0 | 0 | 0 |
| 1.65 | 0 | 15.56 | 0.41 | 8.95 | 0 | 0 | 0 | 0 | 0 | 0 | 0 | 0 | 0 | 0 | 0 |
| 1.75 | 0 | 6.77 | 2.04 | 7.80 | 0 | 0 | 0 | 0 | 0 | 0 | 0 | 0 | 0 | 0 | 0 |
| 1.85 | 0 | 1.74 | 3.58 | 3.16 | 0 | 0 | 0 | 0 | 0 | 0 | 0 | 0 | 0 | 0 | 0 |
| 1.95 | 0 | 0.29 | 3.15 | 0.85 | 0.01 | 0 | 0 | 0 | 0 | 0 | 0.01 | 0 | 0 | 0 | 0 |
| 2.05 | 0 | 0.05 | 2.18 | 0.22 | 0.13 | 0 | 0 | 0 | 0 | 0.04 | 0.12 | 0 | 0 | 0 | 0 |
| 2.15 | 0.02 | 0.01 | 1.43 | 0.09 | 0.62 | 0 | 0.02 | 0 | 0 | 0.30 | 0.38 | 0 | 0 | 0 | 0 |
| 2.25 | 0.13 | 0 | 0.94 | 0.04 | 1.59 | 0 | 0.03 | 0 | 0 | 0.82 | 0.75 | 0 | 0 | 0 | 0 |
| 2.35 | 0.51 | 0 | 0.73 | 0.04 | 2.53 | 0 | 0.15 | 0 | 0 | 1.38 | 0.80 | 0.01 | 0.02 | 0 | 0 |
| 2.45 | 1.29 | 0.01 | 0.65 | 0.07 | 3.01 | 0.01 | 0.34 | 0.02 | 0 | 1.75 | 0.71 | 0.02 | 0.04 | 0 | 0 |
| 2.55 | 2.27 | 0.02 | 0.58 | 0.13 | 2.76 | 0.09 | 0.68 | 0.01 | 0 | 2.09 | 0.78 | 0.06 | 0.04 | 0 | 0 |
| 2.65 | 2.76 | 0.03 | 0.59 | 0.16 | 2.47 | 0.37 | 1.09 | 0.03 | 0.02 | 2.24 | 0.92 | 0.12 | 0.02 | 0 | 0 |
| 2.75 | 2.48 | 0.06 | 0.58 | 0.21 | 1.94 | 1.02 | 1.56 | 0.08 | 0.09 | 2.00 | 1.29 | 0.27 | 0.03 | 0.04 | 0 |
| 2.85 | 1.74 | 0.09 | 0.62 | 0.30 | 1.65 | 2.45 | 1.86 | 0.12 | 0.25 | 1.92 | 1.65 | 0.44 | 0.08 | 0.16 | 0 |
| 2.95 | 1.16 | 0.17 | 0.65 | 0.37 | 1.22 | 4.45 | 2.19 | 0.31 | 0.66 | 1.86 | 1.81 | 0.55 | 0.12 | 0.33 | 0 |
| 3.05 | 0.84 | 0.24 | 0.70 | 0.41 | 1.03 | 5.56 | 2.12 | 0.38 | 1.16 | 1.77 | 1.90 | 0.83 | 0.22 | 0.91 | 0.01 |
| 3.15 | 0.72 | 0.40 | 0.77 | 0.48 | 0.87 | 5.08 | 2.20 | 0.44 | 1.77 | 1.48 | 1.87 | 0.99 | 0.37 | 1.28 | 0.05 |
| 3.25 | 0.74 | 0.50 | 0.81 | 0.50 | 0.80 | 3.32 | 1.89 | 0.41 | 2.22 | 1.44 | 1.75 | 1.19 | 0.45 | 1.80 | 0.08 |
| 3.35 | 0.76 | 0.70 | 0.83 | 0.57 | 0.72 | 1.59 | 1.60 | 0.39 | 2.56 | 1.31 | 1.77 | 1.28 | 0.68 | 2.26 | 0.25 |
| 3.45 | 0.85 | 0.79 | 0.92 | 0.66 | 0.71 | 0.51 | 1.24 | 0.35 | 2.66 | 1.30 | 1.50 | 1.40 | 0.86 | 2.56 | 0.34 |
| 3.55 | 0.90 | 0.95 | 0.94 | 0.69 | 0.66 | 0.15 | 0.87 | 0.34 | 2.69 | 1.19 | 1.28 | 1.48 | 0.74 | 2.53 | 0.60 |
| 3.65 | 0.91 | 1.06 | 0.99 | 0.76 | 0.70 | 0.05 | 0.87 | 0.36 | 2.72 | 1.07 | 1.09 | 1.41 | 0.84 | 2.78 | 0.72 |
| 3.75 | 0.92 | 1.16 | 1.02 | 0.79 | 0.72 | 0.03 | 0.80 | 0.42 | 2.54 | 1.11 | 1.01 | 1.45 | 0.95 | 2.74 | 1.05 |
| 3.85 | 0.88 | 1.29 | 1.03 | 0.87 | 0.76 | 0.09 | 0.72 | 0.51 | 2.18 | 0.92 | 0.96 | 1.35 | 0.88 | 2.51 | 1.08 |
| 3.95 | 0.86 | 1.42 | 1.07 | 0.97 | 0.80 | 0.13 | 0.71 | 0.59 | 1.82 | 0.90 | 0.88 | 1.24 | 1.07 | 2.51 | 1.51 |
| 4.05 | 0.85 | 1.54 | 1.13 | 0.98 | 0.86 | 0.16 | 0.71 | 0.65 | 1.45 | 0.89 | 0.89 | 1.18 | 1.24 | 1.88 | 1.47 |
| 4.15 | 0.84 | 1.61 | 1.23 | 1.13 | 0.94 | 0.22 | 0.76 | 0.73 | 1.14 | 0.82 | 0.77 | 1.16 | 1.20 | 1.58 | 1.40 |
| 4.25 | 0.84 | 1.49 | 1.22 | 1.13 | 0.99 | 0.35 | 0.74 | 0.73 | 0.98 | 0.89 | 0.84 | 1.08 | 1.34 | 1.31 | 1.41 |
| 4.35 | 0.89 | 1.32 | 1.23 | 1.19 | 1.01 | 0.51 | 0.77 | 0.69 | 0.80 | 0.88 | 0.82 | 0.99 | 1.25 | 1.13 | 1.42 |
| 4.45 | 0.90 | 1.15 | 1.19 | 1.15 | 1.10 | 0.62 | 0.82 | 0.81 | 0.76 | 0.88 | 0.81 | 0.86 | 1.18 | 0.97 | 1.37 |
| 4.55 | 0.94 | 1.03 | 1.09 | 1.15 | 1.18 | 0.70 | 0.83 | 0.91 | 0.72 | 0.93 | 0.86 | 0.84 | 1.44 | 0.76 | 1.34 |
| 4.65 | 1.00 | 0.97 | 1.05 | 1.15 | 1.25 | 0.88 | 0.83 | 0.99 | 0.66 | 0.92 | 0.84 | 0.84 | 1.43 | 0.81 | 1.24 |
| 4.75 | 1.06 | 0.95 | 0.98 | 1.14 | 1.28 | 0.91 | 0.93 | 1.01 | 0.67 | 0.99 | 0.82 | 0.76 | 1.26 | 0.70 | 1.07 |
| 4.85 | 1.12 | 0.91 | 0.95 | 1.16 | 1.27 | 1.12 | 0.95 | 1.00 | 0.66 | 0.98 | 0.93 | 0.79 | 1.41 | 0.68 | 1.12 |
| 4.95 | 1.12 | 0.93 | 0.94 | 1.14 | 1.25 | 1.15 | 0.99 | 1.07 | 0.69 | 0.97 | 0.93 | 0.82 | 1.35 | 0.68 | 1.00 |
| 5.05 | 1.14 | 0.89 | 0.91 | 1.09 | 1.19 | 1.24 | 1.02 | 1.07 | 0.72 | 0.97 | 0.92 | 0.74 | 1.27 | 0.65 | 0.94 |
| 5.15 | 1.15 | 0.89 | 0.91 | 1.09 | 1.11 | 1.38 | 1.06 | 1.09 | 0.73 | 1.03 | 0.97 | 0.80 | 1.38 | 0.60 | 0.98 |
| 5.25 | 1.11 | 0.86 | 0.92 | 1.04 | 1.01 | 1.36 | 1.13 | 1.21 | 0.74 | 1.03 | 0.94 | 0.77 | 1.38 | 0.60 | 0.82 |
| 5.35 | 1.09 | 0.90 | 0.92 | 1.05 | 1.01 | 1.39 | 1.11 | 1.16 | 0.79 | 1.03 | 0.96 | 0.90 | 1.40 | 0.66 | 0.78 |
| 5.45 | 1.03 | 0.90 | 0.93 | 1.02 | 0.93 | 1.50 | 1.09 | 1.16 | 0.84 | 1.01 | 0.93 | 0.85 | 1.17 | 0.66 | 0.78 |
| 5.55 | 1.03 | 0.91 | 0.94 | 1.02 | 0.89 | 1.47 | 1.09 | 1.24 | 0.89 | 1.00 | 1.00 | 0.92 | 1.36 | 0.67 | 0.77 |
| 5.65 | 1.00 | 0.93 | 0.96 | 1.00 | 0.89 | 1.31 | 1.09 | 1.29 | 1.02 | 1.05 | 1.01 | 0.97 | 1.28 | 0.68 | 0.77 |
| 5.75 | 1.02 | 0.95 | 0.95 | 1.00 | 0.86 | 1.34 | 1.13 | 1.15 | 0.99 | 1.00 | 1.02 | 1.01 | 1.29 | 0.74 | 0.87 |
| 5.85 | 1.01 | 1.00 | 0.99 | 1.01 | 0.89 | 1.29 | 1.08 | 1.19 | 1.06 | 1.00 | 1.01 | 1.03 | 1.27 | 0.77 | 0.96 |
| 5.95 | 1.01 | 1.05 | 1.00 | 1.00 | 0.89 | 1.09 | 1.05 | 1.13 | 1.08 | 1.00 | 1.05 | 1.08 | 1.05 | 0.79 | 0.86 |

At 2130 K:

| r (Å) | O–O | O–Si | O–Cu | O–Se | O–Sr | Si–Si | Si–Cu | Si–Se | Si–Sr | Cu–Cu | Cu–Se | Cu–Sr | Se–Se | Se–Sr | Sr–Sr |
| --- | --- | --- | --- | --- | --- | --- | --- | --- | --- | --- | --- | --- | --- | --- | --- |
| 1.35 | 0 | 0.01 | 0 | 0 | 0 | 0 | 0 | 0 | 0 | 0 | 0 | 0 | 0 | 0 | 0 |
| 1.45 | 0 | 1.37 | 0 | 0.05 | 0 | 0 | 0 | 0 | 0 | 0 | 0 | 0 | 0 | 0 | 0 |
| 1.55 | 0 | 10.34 | 0.02 | 2.25 | 0 | 0 | 0 | 0 | 0 | 0 | 0 | 0 | 0 | 0 | 0 |
| 1.65 | 0 | 14.70 | 0.47 | 8.17 | 0 | 0 | 0 | 0 | 0 | 0 | 0 | 0 | 0 | 0 | 0 |
| 1.75 | 0 | 7.41 | 2.08 | 7.48 | 0 | 0 | 0 | 0 | 0 | 0 | 0 | 0 | 0 | 0 | 0 |
| 1.85 | 0 | 1.96 | 3.28 | 3.43 | 0 | 0 | 0 | 0 | 0 | 0 | 0 | 0 | 0 | 0 | 0 |
| 1.95 | 0 | 0.48 | 3.25 | 1.08 | 0.03 | 0 | 0 | 0 | 0 | 0.01 | 0.01 | 0 | 0 | 0 | 0 |
| 2.05 | 0 | 0.10 | 2.26 | 0.30 | 0.17 | 0 | 0.01 | 0 | 0 | 0.11 | 0.12 | 0 | 0 | 0 | 0 |
| 2.15 | 0.03 | 0.03 | 1.50 | 0.15 | 0.75 | 0 | 0.02 | 0 | 0 | 0.37 | 0.30 | 0 | 0 | 0 | 0 |
| 2.25 | 0.16 | 0.01 | 1.09 | 0.09 | 1.73 | 0.06 | 0.09 | 0 | 0 | 0.83 | 0.52 | 0 | 0 | 0 | 0 |
| 2.35 | 0.57 | 0.01 | 0.84 | 0.08 | 2.51 | 0.08 | 0.19 | 0 | 0 | 1.36 | 0.55 | 0.01 | 0.05 | 0 | 0 |
| 2.45 | 1.30 | 0.02 | 0.73 | 0.11 | 2.85 | 0.19 | 0.50 | 0 | 0 | 1.55 | 0.67 | 0.02 | 0.02 | 0 | 0 |
| 2.55 | 2.15 | 0.02 | 0.65 | 0.16 | 2.67 | 0.26 | 0.88 | 0.02 | 0 | 1.75 | 0.75 | 0.07 | 0.02 | 0 | 0 |
| 2.65 | 2.63 | 0.03 | 0.60 | 0.19 | 2.32 | 0.37 | 1.33 | 0.05 | 0.03 | 1.87 | 1.07 | 0.16 | 0 | 0 | 0 |
| 2.75 | 2.34 | 0.08 | 0.60 | 0.24 | 1.85 | 1.27 | 1.81 | 0.13 | 0.14 | 1.77 | 1.23 | 0.31 | 0.04 | 0.04 | 0 |
| 2.85 | 1.82 | 0.12 | 0.65 | 0.27 | 1.60 | 2.39 | 2.13 | 0.22 | 0.42 | 1.70 | 1.57 | 0.51 | 0.05 | 0.21 | 0 |
| 2.95 | 1.24 | 0.18 | 0.73 | 0.36 | 1.22 | 3.55 | 2.37 | 0.38 | 0.79 | 1.70 | 1.61 | 0.70 | 0.11 | 0.45 | 0.02 |
| 3.05 | 0.91 | 0.28 | 0.74 | 0.42 | 1.05 | 4.60 | 2.34 | 0.56 | 1.51 | 1.61 | 1.82 | 0.89 | 0.29 | 0.74 | 0.03 |
| 3.15 | 0.77 | 0.38 | 0.82 | 0.47 | 0.91 | 3.89 | 2.16 | 0.55 | 1.92 | 1.48 | 1.95 | 1.09 | 0.50 | 1.33 | 0.04 |
| 3.25 | 0.76 | 0.50 | 0.86 | 0.53 | 0.82 | 2.81 | 2.04 | 0.56 | 2.49 | 1.33 | 1.93 | 1.28 | 0.59 | 1.64 | 0.07 |
| 3.35 | 0.80 | 0.65 | 0.87 | 0.60 | 0.74 | 1.41 | 1.72 | 0.46 | 2.40 | 1.23 | 1.79 | 1.36 | 0.64 | 1.93 | 0.23 |
| 3.45 | 0.83 | 0.77 | 0.91 | 0.60 | 0.68 | 0.43 | 1.47 | 0.43 | 2.72 | 1.20 | 1.40 | 1.45 | 0.82 | 2.20 | 0.35 |
| 3.55 | 0.87 | 0.88 | 0.96 | 0.69 | 0.73 | 0.17 | 1.11 | 0.37 | 2.74 | 1.15 | 1.25 | 1.44 | 1.07 | 2.27 | 0.51 |
| 3.65 | 0.91 | 0.98 | 1.01 | 0.75 | 0.74 | 0.07 | 0.91 | 0.35 | 2.66 | 1.03 | 1.11 | 1.43 | 1.13 | 2.48 | 0.76 |
| 3.75 | 0.89 | 1.08 | 1.03 | 0.81 | 0.73 | 0.07 | 0.74 | 0.33 | 2.53 | 1.00 | 1.05 | 1.35 | 1.03 | 2.44 | 0.91 |
| 3.85 | 0.87 | 1.20 | 1.06 | 0.85 | 0.81 | 0.13 | 0.70 | 0.45 | 2.20 | 0.89 | 0.89 | 1.37 | 1.05 | 2.37 | 1.12 |
| 3.95 | 0.85 | 1.32 | 1.13 | 0.94 | 0.82 | 0.14 | 0.74 | 0.51 | 1.84 | 0.85 | 0.87 | 1.30 | 1.29 | 2.00 | 1.25 |
| 4.05 | 0.83 | 1.46 | 1.17 | 1.02 | 0.87 | 0.21 | 0.72 | 0.57 | 1.56 | 0.90 | 0.93 | 1.16 | 1.17 | 1.79 | 1.38 |
| 4.15 | 0.82 | 1.45 | 1.21 | 1.05 | 0.91 | 0.30 | 0.75 | 0.54 | 1.20 | 0.84 | 0.86 | 1.15 | 1.21 | 1.53 | 1.34 |
| 4.25 | 0.83 | 1.41 | 1.25 | 1.10 | 1.01 | 0.42 | 0.75 | 0.65 | 1.10 | 0.87 | 0.87 | 1.08 | 1.32 | 1.21 | 1.46 |
| 4.35 | 0.87 | 1.33 | 1.22 | 1.10 | 1.05 | 0.50 | 0.78 | 0.70 | 0.85 | 0.84 | 0.83 | 0.99 | 1.12 | 1.15 | 1.44 |
| 4.45 | 0.91 | 1.17 | 1.18 | 1.15 | 1.13 | 0.62 | 0.82 | 0.82 | 0.80 | 0.89 | 0.88 | 0.93 | 1.13 | 0.91 | 1.35 |
| 4.55 | 0.96 | 1.05 | 1.11 | 1.14 | 1.18 | 0.67 | 0.82 | 0.89 | 0.66 | 0.86 | 0.87 | 0.90 | 1.33 | 0.93 | 1.30 |
| 4.65 | 1.00 | 1.01 | 1.05 | 1.16 | 1.27 | 0.83 | 0.82 | 1.01 | 0.69 | 0.90 | 0.87 | 0.89 | 1.45 | 0.77 | 1.24 |
| 4.75 | 1.04 | 0.98 | 0.99 | 1.11 | 1.24 | 0.92 | 0.85 | 0.97 | 0.68 | 0.96 | 0.86 | 0.84 | 1.29 | 0.76 | 1.13 |
| 4.85 | 1.08 | 0.96 | 0.95 | 1.13 | 1.26 | 1.04 | 0.92 | 1.06 | 0.64 | 0.91 | 0.85 | 0.90 | 1.19 | 0.70 | 1.11 |
| 4.95 | 1.10 | 0.92 | 0.91 | 1.07 | 1.23 | 1.10 | 0.92 | 1.09 | 0.67 | 0.95 | 0.85 | 0.84 | 1.43 | 0.68 | 1.04 |
| 5.05 | 1.13 | 0.93 | 0.92 | 1.10 | 1.15 | 1.20 | 1.02 | 1.10 | 0.64 | 0.94 | 0.88 | 0.83 | 1.22 | 0.71 | 0.98 |
| 5.15 | 1.12 | 0.91 | 0.90 | 1.11 | 1.10 | 1.17 | 1.01 | 1.20 | 0.72 | 0.93 | 0.93 | 0.85 | 1.16 | 0.61 | 0.97 |
| 5.25 | 1.10 | 0.91 | 0.91 | 1.05 | 1.00 | 1.34 | 1.11 | 1.23 | 0.72 | 0.95 | 0.88 | 0.89 | 1.28 | 0.65 | 0.82 |
| 5.35 | 1.09 | 0.90 | 0.91 | 1.02 | 0.98 | 1.27 | 1.11 | 1.25 | 0.76 | 0.99 | 0.96 | 0.85 | 1.27 | 0.69 | 0.91 |
| 5.45 | 1.07 | 0.92 | 0.93 | 1.03 | 0.92 | 1.27 | 1.14 | 1.28 | 0.82 | 1.03 | 0.96 | 0.96 | 1.16 | 0.74 | 0.89 |
| 5.55 | 1.05 | 0.93 | 0.95 | 1.03 | 0.90 | 1.36 | 1.13 | 1.36 | 0.88 | 0.99 | 0.94 | 1.00 | 1.17 | 0.71 | 0.83 |
| 5.65 | 1.02 | 0.94 | 0.95 | 1.00 | 0.87 | 1.30 | 1.10 | 1.31 | 0.93 | 1.01 | 1.00 | 1.03 | 1.11 | 0.75 | 0.89 |
| 5.75 | 1.02 | 0.96 | 0.96 | 1.00 | 0.89 | 1.27 | 1.08 | 1.25 | 0.99 | 1.03 | 0.99 | 1.02 | 1.15 | 0.81 | 0.78 |
| 5.85 | 1.01 | 0.97 | 0.98 | 1.02 | 0.85 | 1.16 | 1.09 | 1.31 | 1.01 | 1.01 | 1.03 | 1.09 | 1.05 | 0.78 | 0.83 |
| 5.95 | 1.01 | 1.00 | 0.99 | 1.03 | 0.88 | 1.07 | 1.08 | 1.23 | 1.08 | 0.99 | 1.00 | 1.12 | 1.19 | 0.88 | 0.86 |

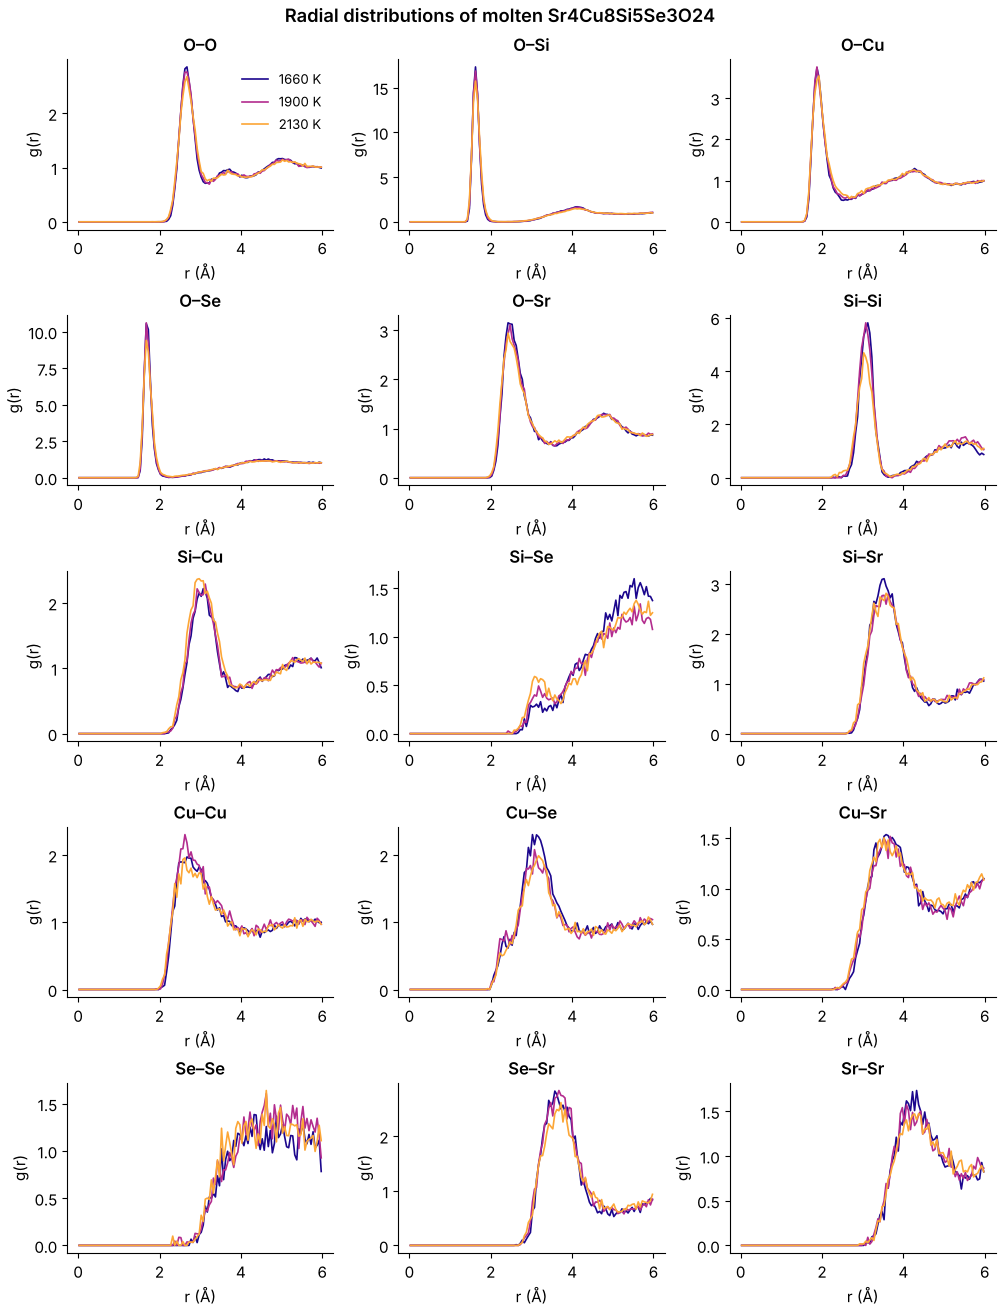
The radial distribution of each pair of elements in molten Sr4Cu8Si5Se3O24, at 1660, 1900 and 2130 K.

The number of neighbours is the integral of 4πr²ρ g(r) out to the minimum after the first peak, on the finer steps. A peak under 0.8 doesn't count, and a pair is left out unless g(r), smoothed, then falls to under 1 and under 0.6 of the peak within the range gathered.

| T (K) | Pair | Peak (Å) | Height | Minimum (Å) | Of the second round the first | Of the first round the second |
| --- | --- | --- | --- | --- | --- | --- |
| 1660 | O–O | 2.68 | 2.9 | 3.20 | 4.26 | 4.26 |
| 1900 | O–O | 2.68 | 2.8 | 3.25 | 4.35 | 4.35 |
| 2130 | O–O | 2.68 | 2.7 | 3.25 | 4.33 | 4.33 |
| 1660 | O–Si | 1.62 | 17.3 | 2.40 | 0.83 | 4.00 |
| 1900 | O–Si | 1.62 | 16.8 | 2.30 | 0.83 | 4.00 |
| 2130 | O–Si | 1.62 | 15.7 | 2.30 | 0.83 | 4.00 |
| 1660 | O–Cu | 1.88 | 3.7 | 2.60 | 0.87 | 2.61 |
| 1900 | O–Cu | 1.88 | 3.8 | 2.75 | 0.95 | 2.85 |
| 2130 | O–Cu | 1.93 | 3.5 | 2.75 | 0.98 | 2.93 |
| 1660 | O–Se | 1.68 | 10.6 | 2.35 | 0.35 | 2.83 |
| 1900 | O–Se | 1.68 | 10.6 | 2.35 | 0.35 | 2.79 |
| 2130 | O–Se | 1.68 | 9.4 | 2.35 | 0.35 | 2.77 |
| 1660 | O–Sr | 2.43 | 3.1 | 3.65 | 1.23 | 7.36 |
| 1900 | O–Sr | 2.48 | 3.1 | 3.60 | 1.14 | 6.87 |
| 2130 | O–Sr | 2.43 | 2.9 | 3.50 | 1.06 | 6.39 |
| 1660 | Si–Si | 3.12 | 5.8 | 3.65 | 2.00 | 2.00 |
| 1900 | Si–Si | 3.08 | 5.8 | 3.70 | 1.97 | 1.97 |
| 2130 | Si–Si | 3.03 | 4.7 | 3.75 | 1.69 | 1.69 |
| 1660 | Si–Cu | 3.08 | 2.2 | 3.90 | 2.69 | 1.68 |
| 1900 | Si–Cu | 3.12 | 2.3 | 4.00 | 2.86 | 1.79 |
| 2130 | Si–Cu | 2.98 | 2.4 | 3.90 | 2.95 | 1.84 |
| 1660 | Si–Sr | 3.53 | 3.1 | 4.65 | 2.89 | 3.61 |
| 1900 | Si–Sr | 3.62 | 2.8 | 4.80 | 2.86 | 3.58 |
| 2130 | Si–Sr | 3.58 | 2.8 | 5.00 | 3.15 | 3.94 |
| 1660 | Cu–Cu | 2.68 | 2.0 | 4.50 | 4.41 | 4.41 |
| 1900 | Cu–Cu | 2.62 | 2.3 | 4.20 | 3.77 | 3.77 |
| 2130 | Cu–Cu | 2.62 | 2.0 | 4.20 | 3.47 | 3.47 |
| 1660 | Cu–Se | 3.03 | 2.3 | 4.55 | 1.80 | 4.80 |
| 1900 | Cu–Se | 3.08 | 2.1 | 4.20 | 1.31 | 3.50 |
| 2130 | Cu–Se | 3.18 | 2.0 | 4.80 | 1.81 | 4.84 |
| 1660 | Cu–Sr | 3.58 | 1.5 | 4.95 | 2.47 | 4.93 |
| 1900 | Cu–Sr | 3.68 | 1.5 | 5.10 | 2.54 | 5.08 |
| 2130 | Cu–Sr | 3.53 | 1.5 | 5.05 | 2.55 | 5.09 |
| 1660 | Se–Sr | 3.58 | 2.8 | 5.05 | 3.28 | 2.46 |
| 1900 | Se–Sr | 3.68 | 2.8 | 5.20 | 3.53 | 2.65 |
| 2130 | Se–Sr | 3.73 | 2.6 | 5.20 | 3.28 | 2.46 |
| 1660 | Sr–Sr | 4.33 | 1.7 | 5.45 | 3.18 | 3.18 |
| 1900 | Sr–Sr | 4.08 | 1.6 | 5.60 | 3.24 | 3.24 |
| 2130 | Sr–Sr | 4.38 | 1.5 | 5.80 | 3.59 | 3.59 |

## Diffusion

The mean squared displacement of O, in Å²:

| Time (ps) | 1660 K | 1900 K | 2130 K |
| --- | --- | --- | --- |
| 0.1 | 0.50 | 0.58 | 0.67 |
| 0.2 | 0.85 | 1.02 | 1.23 |
| 0.3 | 1.10 | 1.35 | 1.66 |
| 0.4 | 1.29 | 1.62 | 2.03 |
| 0.7 | 1.68 | 2.21 | 2.89 |
| 1.2 | 2.16 | 2.94 | 4.02 |
| 1.9 | 2.72 | 3.77 | 5.38 |
| 3.1 | 3.53 | 4.91 | 7.34 |
| 5.0 | 4.51 | 6.37 | 10.05 |
| 7.5 | 5.58 | 8.12 | 13.52 |
| 10.0 | 6.46 | 9.62 | 16.41 |
| 12.5 | 7.28 | 11.02 | 19.64 |
| 15.0 | 7.87 | 12.26 | 22.70 |
| 17.5 | 8.55 | 13.15 | 26.20 |
| 20.0 | 9.26 | 14.46 | 28.55 |

The mean squared displacement of Si, in Å²:

| Time (ps) | 1660 K | 1900 K | 2130 K |
| --- | --- | --- | --- |
| 0.1 | 0.19 | 0.22 | 0.26 |
| 0.2 | 0.33 | 0.39 | 0.48 |
| 0.3 | 0.42 | 0.52 | 0.66 |
| 0.4 | 0.49 | 0.63 | 0.80 |
| 0.7 | 0.61 | 0.84 | 1.14 |
| 1.2 | 0.75 | 1.09 | 1.56 |
| 1.9 | 0.94 | 1.37 | 2.11 |
| 3.1 | 1.23 | 1.80 | 2.91 |
| 5.0 | 1.61 | 2.38 | 4.11 |
| 7.5 | 2.03 | 3.12 | 5.76 |
| 10.0 | 2.46 | 3.77 | 6.94 |
| 12.5 | 2.79 | 4.31 | 8.65 |
| 15.0 | 2.94 | 4.88 | 10.13 |
| 17.5 | 3.30 | 5.03 | 11.75 |
| 20.0 | 3.55 | 5.37 | 12.44 |

The mean squared displacement of Cu, in Å²:

| Time (ps) | 1660 K | 1900 K | 2130 K |
| --- | --- | --- | --- |
| 0.1 | 0.44 | 0.50 | 0.58 |
| 0.2 | 1.04 | 1.20 | 1.43 |
| 0.3 | 1.47 | 1.74 | 2.14 |
| 0.4 | 1.80 | 2.19 | 2.76 |
| 0.7 | 2.58 | 3.31 | 4.37 |
| 1.2 | 3.67 | 4.90 | 6.76 |
| 1.9 | 5.08 | 7.10 | 9.89 |
| 3.1 | 7.44 | 10.66 | 14.89 |
| 5.0 | 10.83 | 16.30 | 22.84 |
| 7.5 | 15.08 | 23.60 | 33.40 |
| 10.0 | 19.12 | 31.49 | 43.91 |
| 12.5 | 22.85 | 39.45 | 53.42 |
| 15.0 | 26.02 | 48.68 | 63.61 |
| 17.5 | 29.39 | 56.95 | 73.76 |
| 20.0 | 32.64 | 66.65 | 85.07 |

The mean squared displacement of Se, in Å²:

| Time (ps) | 1660 K | 1900 K | 2130 K |
| --- | --- | --- | --- |
| 0.1 | 0.27 | 0.31 | 0.36 |
| 0.2 | 0.61 | 0.73 | 0.90 |
| 0.3 | 0.86 | 1.06 | 1.36 |
| 0.4 | 1.04 | 1.32 | 1.75 |
| 0.7 | 1.37 | 1.84 | 2.61 |
| 1.2 | 1.76 | 2.51 | 3.79 |
| 1.9 | 2.23 | 3.34 | 5.31 |
| 3.1 | 3.00 | 4.56 | 7.77 |
| 5.0 | 3.97 | 6.44 | 11.40 |
| 7.5 | 4.96 | 8.74 | 16.15 |
| 10.0 | 5.91 | 11.00 | 20.83 |
| 12.5 | 6.92 | 12.89 | 25.74 |
| 15.0 | 7.69 | 14.56 | 30.37 |
| 17.5 | 8.45 | 16.64 | 35.42 |
| 20.0 | 9.65 | 19.23 | 39.23 |

The mean squared displacement of Sr, in Å²:

| Time (ps) | 1660 K | 1900 K | 2130 K |
| --- | --- | --- | --- |
| 0.1 | 0.32 | 0.37 | 0.42 |
| 0.2 | 0.67 | 0.81 | 0.94 |
| 0.3 | 0.89 | 1.12 | 1.34 |
| 0.4 | 1.06 | 1.37 | 1.68 |
| 0.7 | 1.42 | 1.94 | 2.53 |
| 1.2 | 1.90 | 2.76 | 3.70 |
| 1.9 | 2.53 | 3.85 | 5.36 |
| 3.1 | 3.56 | 5.51 | 8.05 |
| 5.0 | 5.13 | 7.98 | 11.94 |
| 7.5 | 7.26 | 10.92 | 17.14 |
| 10.0 | 9.06 | 13.92 | 22.14 |
| 12.5 | 10.70 | 17.57 | 27.54 |
| 15.0 | 12.80 | 20.43 | 32.81 |
| 17.5 | 14.56 | 23.81 | 38.32 |
| 20.0 | 16.35 | 26.50 | 44.28 |

D is a sixth of the slope between a tenth and four tenths of the run, with an error from resampling the atoms. The table has it in 10⁻⁵ cm²/s, which is a tenth of an Å²/ps.

| Element | 1660 K | 1900 K | 2130 K |
| --- | --- | --- | --- |
| O | 0.51 ± 0.04 | 0.88 ± 0.07 | 2.07 ± 0.14 |
| Si | under 0.21 ± 0.02 | 0.33 ± 0.04 | 0.96 ± 0.12 |
| Cu | 2.40 ± 0.28 | 5.59 ± 0.52 | 6.84 ± 0.61 |
| Se | 0.61 ± 0.09 | 1.37 ± 0.21 | 3.13 ± 0.49 |
| Sr | 1.24 ± 0.17 | 2.09 ± 0.26 | 3.57 ± 0.35 |

At 1660 K some element had moved under 2 Å by the end of that stretch. The melt is then too thick, or too near a glass, for a viscosity from a run this short, and the small values of D are upper limits.

No ionic conductivity is given for a run that isn't fluid, or in which 3% of the anions or more are bonded to one another.

## Ionic conductivity

If the ions moved independently with their nominal charges, σ would be Σ N q² D / (V kT), which is 16.02 S/cm when q is in e, D in Å²/ps, V in Å³ and kT in eV. At 1900 K that is 16.02 × (192 × 2² × 0.0881 + 40 × 4² × 0.0332 + 64 × 1² × 0.5593 + 24 × 4² × 0.1374 + 32 × 2² × 0.2092)/(5937 × 0.1637) = 3.37 S/cm. Ions that are bound in a complex move together and carry less. So the second value uses the growth of the squared total dipole, Σ q r, between 1 and 3 ps, in the place of 6 t Σ N q² D. Its error is from five blocks.

| T (K) | Independent (S/cm) | Dipole's growth over 6 t V (e²/Å ps) | Together (S/cm) |
| --- | --- | --- | --- |
| 1900 | 3.37 ± 0.18 | 2.34e-2 ± 6.77e-3 | 2.29 ± 0.66 |
| 2130 | 6.25 ± 0.35 | 3.54e-2 ± 5.42e-3 | 3.09 ± 0.47 |

## Viscosity

The viscosity is V/kT times the integral of a shear stress's correlation with itself. Five independent shear stresses were followed, each in two halves of the run, and the error is the standard error of those ten. The table has the integral in mPa s against its upper limit.

| Limit (ps) | 1660 K | 1900 K | 2130 K |
| --- | --- | --- | --- |
| 0.2 | 2.70 ± 0.20 | 2.47 ± 0.14 | 2.12 ± 0.15 |
| 0.4 | 4.03 ± 0.39 | 3.56 ± 0.27 | 2.85 ± 0.28 |
| 0.6 | 5.20 ± 0.60 | 4.50 ± 0.43 | 3.25 ± 0.39 |
| 0.8 | 6.21 ± 0.82 | 5.26 ± 0.58 | 3.55 ± 0.51 |
| 1.0 | 7.06 ± 1.00 | 6.04 ± 0.69 | 3.79 ± 0.69 |
| 1.2 | 7.77 ± 1.14 | 6.68 ± 0.77 | 4.12 ± 0.81 |
| 1.4 | 8.44 ± 1.27 | 7.28 ± 0.88 | 4.57 ± 0.97 |
| 1.6 | 9.08 ± 1.41 | 7.69 ± 0.94 | 4.98 ± 1.09 |
| 1.8 | 9.72 ± 1.50 | 8.11 ± 1.02 | 5.26 ± 1.25 |
| 2.0 | 10.29 ± 1.63 | 8.51 ± 1.11 | 5.52 ± 1.40 |
| 2.2 | 10.82 ± 1.69 | 8.80 ± 1.21 | 5.91 ± 1.48 |
| 2.4 | 11.31 ± 1.83 | 9.04 ± 1.29 | 6.18 ± 1.58 |
| 2.6 | 11.81 ± 1.96 | 9.09 ± 1.35 | 6.47 ± 1.72 |
| 2.8 | 12.17 ± 2.09 | 9.17 ± 1.40 | 6.88 ± 1.84 |
| 3.0 | 12.69 ± 2.17 | 9.12 ± 1.42 | 7.17 ± 1.97 |
| 3.2 | 13.14 ± 2.28 | 9.26 ± 1.50 | 7.43 ± 2.11 |
| 3.4 | 13.65 ± 2.33 | 9.23 ± 1.54 | 7.67 ± 2.27 |
| 3.6 | 14.09 ± 2.41 | 9.41 ± 1.58 | 7.95 ± 2.38 |
| 3.8 | 14.47 ± 2.50 | 9.48 ± 1.61 | 8.24 ± 2.46 |
| 4.0 | 14.76 ± 2.62 | 9.53 ± 1.66 | 8.54 ± 2.62 |

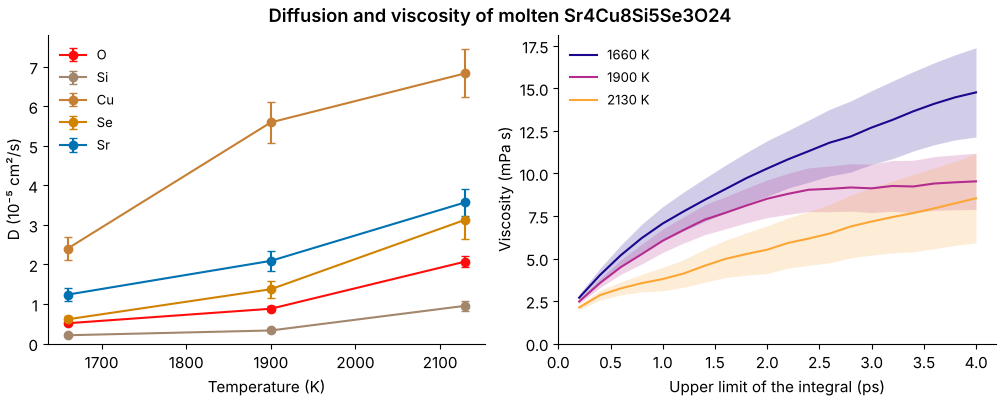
Each element's diffusion coefficient in molten Sr4Cu8Si5Se3O24 against temperature (left), and the Green–Kubo integral of its shear stress with its standard error (right). Its noise grows with the limit, so a viscosity is read from the first stretch that rises by under 15%, if there is one, and leaves out any later drift.

Noise grows with the limit, so the value taken is the mean over the first stretch, from 0.6, 1, 1.4 or 2 ps to twice that, in which the integral rises by under 15%. Half that stretch's change is added to its error in quadrature. Failing such a stretch the last is used, and gives only a lower limit if the rise is larger than the error. At 1660 K it is not resolved. At 1900 K it is 9.15 ± 1.51 mPa s, from 2 to 4 ps. At 2130 K it is over 7.09 ± 2.49 mPa s, from 2 to 4 ps.
